# The orderings of Dy3V3Pb2F32 on framework F3

The nominal charges in Dy3V3Pb2F32 are Dy +3, V +5, Pb +4 and F -1. This lists ways in which its elements can be arranged on one framework, each relaxed, atoms and cell together. These energies come from a learned interatomic potential, not from DFT, and are for static structures at zero pressure.

Framework F3 was taken from state S6. In its cell of 40 atoms, Dy and Pb share sites, which gives 10 arrangements. With the shared sites taken as alike it has space group P1, and 1 symmetry operations map the cell on itself. Symmetry leaves 10 distinct ones, and all were relaxed.

The mean cell, in Å and degrees: a 5.489, b 7.633, c 13.939, α 95.8, β 98.8, γ 108.6
Its other atoms, in fractional coordinates:
V 0.864 0.532 0.601
V 0.610 0.709 0.949
V 0.306 0.108 0.774
F 0.530 0.385 0.535
F 0.398 0.494 0.972
F 0.061 0.035 0.674
F 0.092 0.506 0.096
F 0.746 0.157 0.096
F 0.867 0.692 0.505
F 0.832 0.936 0.936
F 0.238 0.178 0.066
F 0.636 0.462 0.160
F 0.294 0.836 0.333
F 0.525 0.031 0.727
F 0.841 0.596 0.930
F 0.791 0.771 0.082
F 0.163 0.126 0.261
F 0.583 0.206 0.897
F 0.869 0.377 0.680
F 0.024 0.452 0.285
F 0.404 0.818 0.984
F 0.758 0.770 0.292
F 0.477 0.667 0.828
F 0.600 0.039 0.536
F 0.324 0.893 0.157
F 0.366 0.626 0.456
F 0.187 0.921 0.832
F 0.970 0.391 0.510
F 0.184 0.669 0.645
F 0.077 0.073 0.454
F 0.085 0.212 0.849
F 0.425 0.336 0.753
F 0.542 0.407 0.338
F 0.731 0.663 0.669
F 0.729 0.126 0.324
The shared sites:
1 0.958 0.271 0.984
2 0.200 0.331 0.402
3 0.007 0.693 0.207
4 0.509 0.193 0.200
5 0.668 0.874 0.431

Each line gives the elements on the shared sites in that order, the space group before relaxing if it isn't P1, the number of arrangements that symmetry makes the same as this one, the relaxed volume in Å³/atom, and the energy in meV per atom above the lowest state of Dy3V3Pb2F32 that the search found. 

Pb Dy Dy Dy Pb, ×1, 13.34, +19.9
Dy Dy Dy Pb Pb, ×1, 13.38, +3.3
Dy Dy Pb Dy Pb, ×1, 13.19, +16.9
Dy Dy Pb Pb Dy, ×1, 13.28, +28.6
Pb Dy Dy Pb Dy, ×1, 13.74, +41.8
Pb Dy Pb Dy Dy, ×1, 13.47, +44.1
Dy Pb Dy Dy Pb, ×1, 13.17, +23.2
Pb Pb Dy Dy Dy, ×1, 13.52, +39.9
Dy Pb Dy Pb Dy, ×1, 13.41, +18.0
Dy Pb Pb Dy Dy, ×1, 13.77, +25.3

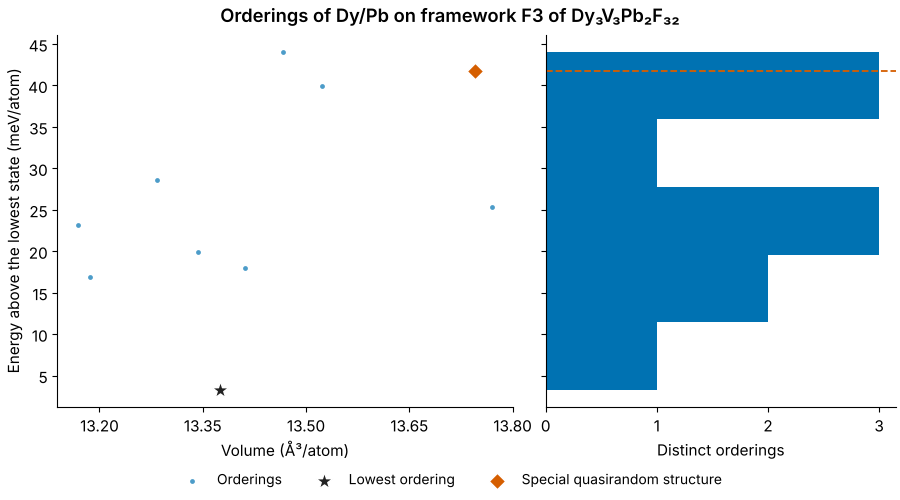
The 10 distinct orderings of Dy/Pb in the 40-atom cell of framework F3 lie from +3.3 to +44.1 meV/atom once relaxed. The special quasirandom structure lies at +41.8. The mean over all arrangements is +26.1.
